# Inelastic neutron scattering: EuAs3W3O18, polymorph S1

The nominal charges in EuAs3W3O18 are Eu +3, As +5, W +6 and O -2.

The phonons here are calculated in the learned interatomic potential that was used for the structure search.

A neutron that creates a phonon loses that phonon's energy, so the scattering at each momentum transfer Q maps the spectrum. For one mode of angular frequency ω and eigenvector e, the strength is |Σ b·exp(−Q·U·Q/2)·(Q·e)/√m|²·(n + 1)·ħ/(2ω). Σ runs over the primitive cell's N atoms, b is the natural element's coherent scattering length in pymatgen's table, U the atom's mean square displacement, m its mass and n the mode's occupation. The dynamical matrix is taken at Q with the atoms' positions in its phases, so e already holds the phase factor through which the atoms interfere. S(Q, E) is the sum of the strengths in an energy bin, averaged over the directions of Q, and divided by N and by the bin's width. Modes under 0.1 THz are left out.

## Polymorph S1

The phonons are the learned potential's, from a supercell of 3350 atoms. In each of 40 shells of Q, 0.25 1/Å thick, 100 vectors were drawn at random. The table gives S(Q, E) in thousandths of fm² per meV and atom, averaged over ranges of Q in 1/Å. Empty rows are skipped. Below the optical modes the scattering comes from few of the vectors, and is the least sure. Warming fills the low modes, but its thermal factor also weakens every one-phonon line, so the warm spectrum can lie under the cold one at high energies.

| Energy (meV) | 20 K, Q 0 to 2 | 20 K, Q 2 to 4 | 20 K, Q 4 to 6 | 20 K, Q 6 to 8 | 20 K, Q 8 to 10 | 300 K, Q 2 to 10 |
| --- | --- | --- | --- | --- | --- | --- |
| 0.0 to 2.6 | 0.2 | 2.8 | 5.3 | 19.3 | 15.6 | 78.9 |
| 2.6 to 5.2 | 0.4 | 5.7 | 15.7 | 22.7 | 34.7 | 95.3 |
| 5.2 to 7.8 | 1.2 | 12.1 | 39.8 | 67.3 | 93.2 | 170.6 |
| 7.8 to 10.3 | 2.0 | 22.5 | 61.6 | 102.9 | 159.5 | 214.5 |
| 10.3 to 12.9 | 1.9 | 20.9 | 60.3 | 103.3 | 152.3 | 171.1 |
| 12.9 to 15.5 | 1.8 | 18.2 | 55.4 | 91.4 | 138.1 | 129.6 |
| 15.5 to 18.1 | 1.7 | 19.1 | 53.1 | 92.5 | 132.4 | 111.7 |
| 18.1 to 20.7 | 1.8 | 18.9 | 51.2 | 87.4 | 131.8 | 98.0 |
| 20.7 to 23.3 | 1.3 | 14.3 | 39.5 | 66.8 | 100.2 | 67.9 |
| 23.3 to 25.9 | 1.2 | 13.3 | 37.5 | 63.4 | 90.9 | 58.8 |
| 25.9 to 28.5 | 1.3 | 13.0 | 34.7 | 58.2 | 87.6 | 52.8 |
| 28.5 to 31.0 | 1.3 | 15.0 | 36.6 | 66.6 | 96.2 | 55.5 |
| 31.0 to 33.6 | 1.8 | 17.4 | 45.3 | 80.6 | 113.9 | 63.2 |
| 33.6 to 36.2 | 1.6 | 12.3 | 32.3 | 56.3 | 85.3 | 44.6 |
| 36.2 to 38.8 | 1.4 | 9.7 | 26.6 | 44.2 | 68.2 | 35.0 |
| 38.8 to 41.4 | 1.4 | 10.3 | 27.8 | 48.0 | 71.1 | 35.6 |
| 41.4 to 44.0 | 1.5 | 9.7 | 26.1 | 45.3 | 68.1 | 32.8 |
| 44.0 to 46.6 | 2.0 | 13.0 | 34.6 | 59.8 | 90.9 | 42.6 |
| 46.6 to 49.1 | 2.0 | 9.9 | 26.2 | 47.0 | 69.4 | 32.4 |
| 49.1 to 51.7 | 1.7 | 8.4 | 21.8 | 37.4 | 55.9 | 26.1 |
| 51.7 to 54.3 | 0.9 | 4.8 | 12.4 | 22.0 | 32.3 | 15.1 |
| 54.3 to 56.9 | 0.8 | 4.1 | 10.6 | 18.7 | 28.9 | 13.1 |
| 56.9 to 59.5 | 0.6 | 3.4 | 8.1 | 14.1 | 23.2 | 10.3 |
| 59.5 to 62.1 | 0.1 | 0.3 | 0.5 | 1.0 | 1.1 | 0.6 |
| 62.1 to 64.7 | 1.1 | 6.3 | 16.0 | 28.9 | 44.6 | 20.0 |
| 64.7 to 67.2 | 0.5 | 2.2 | 5.7 | 10.2 | 15.3 | 6.9 |
| 67.2 to 69.8 | 0.4 | 1.9 | 4.7 | 9.3 | 13.3 | 6.1 |
| 69.8 to 72.4 | 0.5 | 2.6 | 6.7 | 13.1 | 19.7 | 8.7 |
| 72.4 to 75.0 | 0.0 | 0.3 | 0.7 | 1.5 | 1.8 | 0.9 |
| 93.1 to 95.7 | 0.2 | 2.2 | 4.8 | 9.7 | 14.5 | 6.3 |
| 95.7 to 98.3 | 0.2 | 1.3 | 2.6 | 5.0 | 7.4 | 3.3 |
| 98.3 to 100.9 | 0.3 | 2.2 | 4.7 | 9.1 | 13.6 | 5.8 |
| 100.9 to 103.5 | 0.6 | 3.5 | 8.6 | 16.4 | 24.4 | 10.4 |
| 103.5 to 106.0 | 0.4 | 3.4 | 8.4 | 15.8 | 22.8 | 9.9 |
| 106.0 to 108.6 | 0.3 | 2.5 | 6.0 | 11.1 | 16.5 | 7.1 |
| 108.6 to 111.2 | 0.2 | 1.8 | 4.1 | 8.2 | 11.1 | 4.9 |
| 111.2 to 113.8 | 0.4 | 3.9 | 9.0 | 17.2 | 24.9 | 10.6 |
| 113.8 to 116.4 | 0.2 | 1.0 | 2.4 | 4.9 | 6.4 | 2.8 |
| 116.4 to 119.0 | 0.5 | 2.8 | 6.7 | 12.6 | 19.8 | 8.0 |
| 119.0 to 121.6 | 0.4 | 1.8 | 4.3 | 8.4 | 12.9 | 5.3 |
| 121.6 to 124.2 | 0.4 | 1.9 | 4.6 | 9.2 | 13.5 | 5.6 |
| 124.2 to 126.7 | 0.5 | 1.9 | 4.7 | 9.6 | 13.4 | 5.7 |
| 126.7 to 129.3 | 0.2 | 0.8 | 1.9 | 3.8 | 6.1 | 2.4 |
| 129.3 to 131.9 | 0.4 | 1.4 | 3.6 | 7.2 | 10.7 | 4.4 |

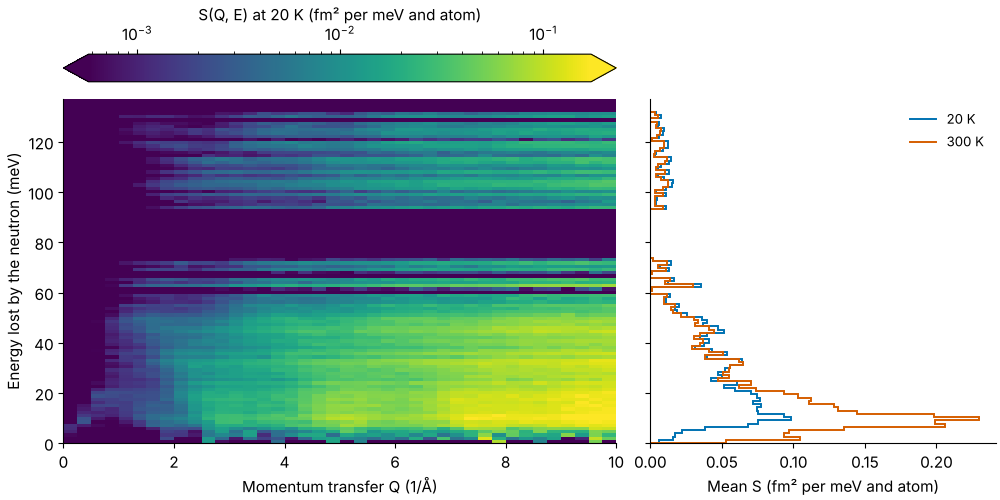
The coherent one-phonon scattering by a powder of S1 at 20 K (left, on a logarithmic scale), and its mean over Q from 2 to 10 1/Å at two temperatures (right). The speckle comes from sampling 100 vectors in each shell of Q.

These are the peaks of the mean spectrum at 20 K. A peak is a bin, 1.29 meV wide, that stands over three combined standard errors above the dip between it and any higher one. The search starts after the first bin that lies wholly above 0.1 THz, and at most the ten highest are listed.

| Energy (meV) | THz | S (fm² per meV and atom) | Standard error of S over ten batches of directions |
| --- | --- | --- | --- |
| 9.7 | 2.35 | 0.0980 | ±0.0016 |
| 17.5 | 4.22 | 0.0768 | ±0.0011 |
| 23.9 | 5.79 | 0.0602 | ±0.0007 |
| 26.5 | 6.41 | 0.0498 | ±0.0006 |
| 31.7 | 7.66 | 0.0648 | ±0.0007 |
| 35.6 | 8.60 | 0.0533 | ±0.0009 |
| 40.7 | 9.85 | 0.0411 | ±0.0006 |
| 44.6 | 10.79 | 0.0518 | ±0.0006 |
| 55.0 | 13.29 | 0.0201 | ±0.0003 |
| 62.7 | 15.17 | 0.0355 | ±0.0006 |

## Limits

The bars cover the sampling alone. Incoherent scattering, absorption, scattering by several phonons and the modes' widths are left out, as is which Q and E an instrument can reach. No separate long-range electric term is added to the phonons, so the splitting of longitudinal from transverse optical modes is missing at Γ and rough near it. Neutrons are strongly absorbed by natural Eu, and that absorption is left out. The potential has no spins, and magnetic scattering is left out. The scattering length of Eu is complex and depends on energy, and one real number is used for it.
